# The search for the structures of K16CaPb11Br32O4 (part 1 of 2)

The nominal charges in K16CaPb11Br32O4 are K +1, Ca +2, Pb +2, Br -1 and O -2. A search relaxed 33148 starts, in cells of up to 64 atoms, and found 4096 distinct states, numbered from the lowest. These energies come from a learned interatomic potential, not from DFT, and are for static structures at zero pressure. They are in meV per atom above the lowest state. A structure is given by its space group, its conventional cell in Å and degrees, and one atom of each site, with its Wyckoff position and fractional coordinates. Wave vectors and meshes refer to the primitive cell that was calculated, which isn't always the one printed. An atom's neighbours are those within 1.2 times the distance of its nearest, with each distance scaled by the two atoms' covalent radii, and any within the sum of those radii.

## The course of the search

Of the states, 44 lie within 5 meV/atom of the lowest, 226 within 10, 1759 within 25, 2647 within 50 and 3444 within 100. After the first search, 3 more lineages each began from starts of their own, and then all were merged. Before the merger the first search ended at +7.8 meV/atom, and the others at +2.5, +12.4 and +10.0. No start reached the lowest state directly: it came from changing or reordering another, so a lower state may well exist. Within 50 meV/atom of it, starts reached 2635 states, 1816 of them only once and 203 twice. By the Chao1 estimate about 8079 more in that range were missed.

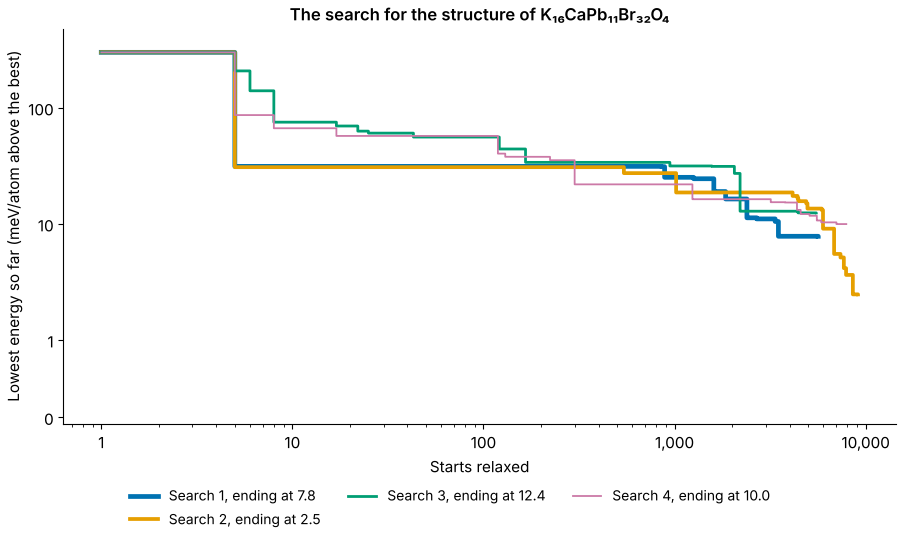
The lowest energy against the number of starts in 4 independent searches, which ended at 7.8, 2.5, 12.4 and 10.0 meV/atom above the lowest state. They were then merged, and 4,950 more starts, not shown, lowered it by 2.2 meV/atom. The energy axis is linear up to 1 meV/atom and logarithmic above.

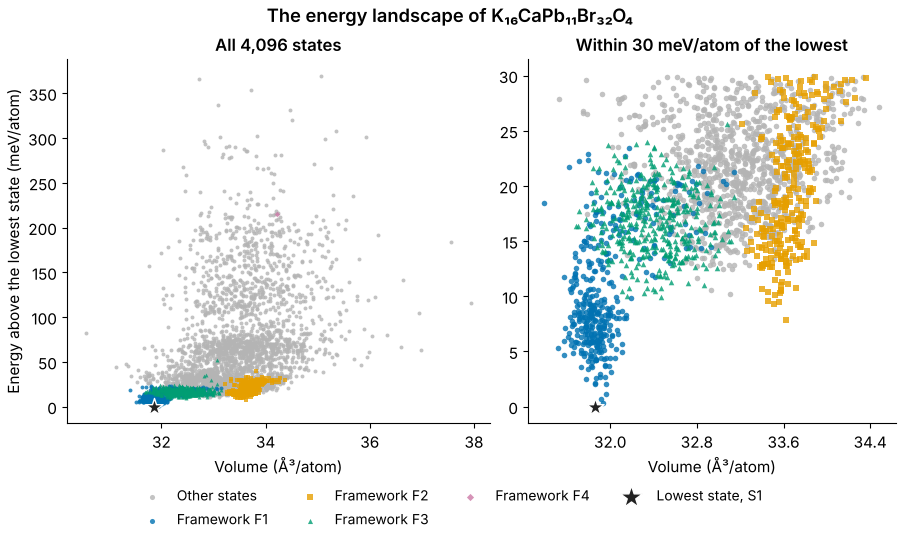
The energy and volume of the 4,096 states that the search relaxed fully, of which 2,108 lie within 30 meV/atom of the lowest. The lowest, S1, has space group P1 and 31.86 Å³/atom. Only the lower starts were followed to the end, so high states are under-counted. A framework's colour marks any state that loosely matches its geometry, in a cell of any size.

## The low-lying structures

S1, with 64 atoms in the cell that was calculated:
P1; a 11.695, b 11.984, c 17.136, α 100.0, β 101.0, γ 115.4
K 0.653 0.109 0.616
K 0.877 0.737 0.737
K 0.009 0.113 0.133
K 0.856 0.418 0.368
K 0.696 0.971 0.323
K 0.172 0.822 0.020
K 0.106 0.234 0.949
K 0.030 0.508 0.637
K 0.641 0.102 0.109
K 0.329 0.566 0.341
K 0.881 0.739 0.236
K 0.998 0.099 0.627
K 0.859 0.419 0.865
K 0.708 0.998 0.828
K 0.177 0.822 0.521
K 0.031 0.514 0.130
Ca 0.702 0.748 0.968
Pb 0.466 0.338 0.174
Pb 0.545 0.398 0.972
Pb 0.698 0.754 0.471
Pb 0.456 0.608 0.088
Pb 0.328 0.956 0.319
Pb 0.352 0.551 0.856
Pb 0.455 0.324 0.667
Pb 0.547 0.402 0.472
Pb 0.451 0.603 0.585
Pb 0.329 0.951 0.818
Pb 0.105 0.245 0.446
Br 0.730 0.871 0.649
Br 0.113 0.692 0.322
Br 0.936 0.214 0.289
Br 0.372 0.115 0.022
Br 0.361 0.795 0.196
Br 0.185 0.535 0.974
Br 0.862 0.218 0.499
Br 0.130 0.942 0.690
Br 0.514 0.854 0.935
Br 0.605 0.632 0.284
Br 0.745 0.414 0.177
Br 0.298 0.280 0.837
Br 0.561 0.158 0.289
Br 0.558 0.165 0.792
Br 0.228 0.393 0.152
Br 0.868 0.628 0.520
Br 0.738 0.873 0.137
Br 0.112 0.695 0.824
Br 0.929 0.223 0.772
Br 0.933 0.929 0.934
Br 0.979 0.961 0.421
Br 0.170 0.526 0.478
Br 0.852 0.224 0.008
Br 0.128 0.938 0.186
Br 0.509 0.869 0.442
Br 0.596 0.621 0.788
Br 0.739 0.418 0.673
Br 0.292 0.270 0.343
Br 0.363 0.797 0.694
Br 0.381 0.109 0.523
Br 0.221 0.382 0.652
Br 0.855 0.623 0.017
O 0.514 0.577 0.965
O 0.456 0.419 0.570
O 0.530 0.584 0.475
O 0.472 0.431 0.076
K has 6 to 8 Br/O at 2.86–3.73 Å (uncounted ones from 3.82); Ca has 6 Br/O at 2.26–2.98 Å; Pb has 3 to 6 Br/O at 2.16–3.39 Å (uncounted ones from 3.28).
Volume 31.86 Å³/atom. Energy 0.0 meV/atom.
By those neighbours, the K polyhedra share corners, edges and faces with one another and form a three-dimensional network; no two Ca share an anion; the Pb polyhedra share corners and edges with one another and form isolated groups and chains. All the bonds between cations and anions together form a three-dimensional network.

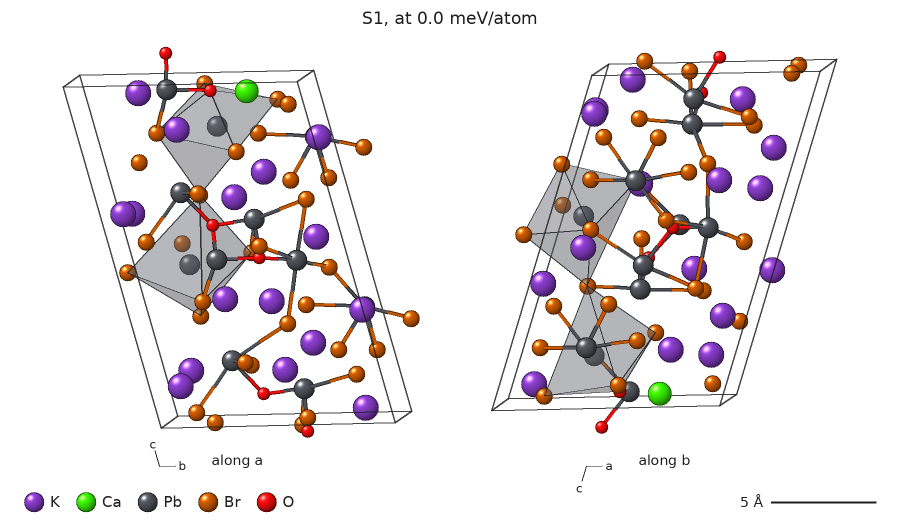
S1, at 0.0 meV/atom, seen along a (left) and along b (right), with its conventional cell outlined. Polyhedra are drawn round Pb where four to nine neighbours enclose it, and the bonds of K and Ca are left out.

S2, with 64 atoms in the cell that was calculated:
P1; a 11.730, b 12.018, c 17.129, α 99.6, β 101.5, γ 115.7
K 0.654 0.110 0.614
K 0.879 0.740 0.741
K 0.006 0.115 0.131
K 0.858 0.416 0.369
K 0.712 0.991 0.325
K 0.170 0.821 0.022
K 0.113 0.237 0.950
K 0.025 0.502 0.640
K 0.651 0.108 0.112
K 0.883 0.743 0.240
K 0.003 0.109 0.627
K 0.858 0.414 0.869
K 0.710 0.000 0.827
K 0.168 0.826 0.519
K 0.112 0.240 0.447
K 0.024 0.505 0.136
Ca 0.704 0.749 0.970
Pb 0.456 0.324 0.168
Pb 0.542 0.398 0.971
Pb 0.706 0.755 0.473
Pb 0.453 0.603 0.088
Pb 0.330 0.951 0.316
Pb 0.354 0.554 0.857
Pb 0.458 0.324 0.668
Pb 0.545 0.398 0.472
Pb 0.451 0.603 0.591
Pb 0.328 0.948 0.816
Pb 0.353 0.557 0.355
Br 0.733 0.873 0.648
Br 0.115 0.692 0.322
Br 0.924 0.224 0.272
Br 0.374 0.108 0.018
Br 0.363 0.797 0.191
Br 0.188 0.535 0.975
Br 0.852 0.221 0.503
Br 0.127 0.943 0.691
Br 0.520 0.855 0.934
Br 0.598 0.620 0.287
Br 0.735 0.419 0.175
Br 0.298 0.282 0.834
Br 0.558 0.162 0.290
Br 0.556 0.161 0.788
Br 0.229 0.398 0.155
Br 0.862 0.621 0.523
Br 0.738 0.870 0.138
Br 0.114 0.696 0.825
Br 0.931 0.227 0.772
Br 0.934 0.931 0.935
Br 0.967 0.941 0.427
Br 0.190 0.538 0.474
Br 0.853 0.226 0.003
Br 0.131 0.947 0.189
Br 0.510 0.858 0.436
Br 0.599 0.619 0.790
Br 0.738 0.419 0.678
Br 0.302 0.287 0.335
Br 0.355 0.793 0.689
Br 0.384 0.114 0.518
Br 0.230 0.395 0.652
Br 0.859 0.623 0.019
O 0.515 0.578 0.966
O 0.461 0.422 0.571
O 0.516 0.582 0.467
O 0.453 0.417 0.068
K has 6 or 7 Br at 3.07–3.78 Å (uncounted ones from 3.55, among them O); Ca has 6 Br/O at 2.26–2.98 Å; Pb has 3 to 6 Br/O at 2.16–3.37 Å (uncounted ones from 3.32).
Volume 31.94 Å³/atom. Energy +0.3 meV/atom.
By those neighbours, the K polyhedra share corners, edges and faces with one another and form a three-dimensional network; no two Ca share an anion; the Pb polyhedra share corners, edges and faces with one another and form isolated groups and chains. All the bonds between cations and anions together form a three-dimensional network.

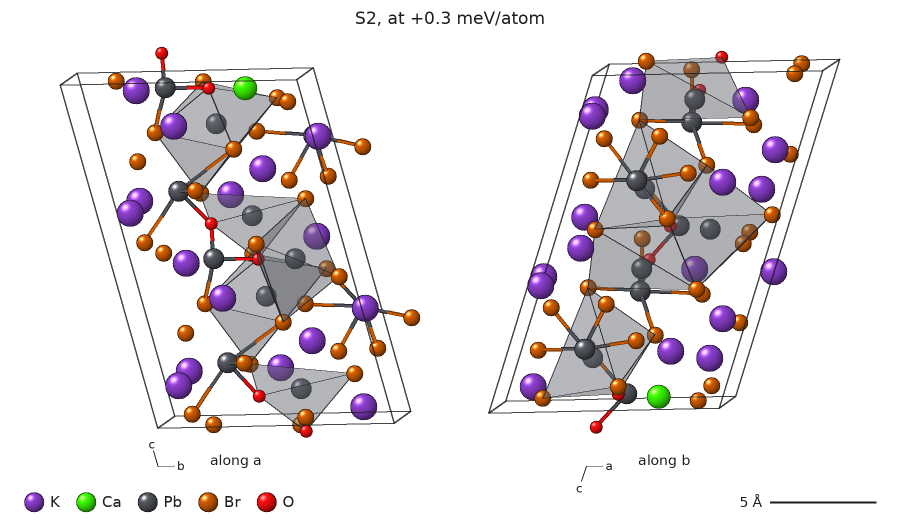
S2, at +0.3 meV/atom, seen along a (left) and along b (right), with its conventional cell outlined. Polyhedra are drawn round Pb where four to nine neighbours enclose it, and the bonds of K and Ca are left out.

S3, with 64 atoms in the cell that was calculated:
P1; a 11.695, b 11.924, c 17.253, α 100.2, β 102.0, γ 114.6
K 0.647 0.111 0.612
K 0.872 0.743 0.745
K 0.021 0.117 0.135
K 0.708 0.971 0.325
K 0.178 0.829 0.020
K 0.096 0.232 0.945
K 0.032 0.519 0.637
K 0.651 0.105 0.111
K 0.329 0.556 0.340
K 0.883 0.738 0.247
K 0.990 0.099 0.621
K 0.855 0.420 0.860
K 0.700 0.998 0.827
K 0.163 0.817 0.516
K 0.152 0.243 0.458
K 0.037 0.519 0.128
Ca 0.700 0.748 0.967
Pb 0.484 0.351 0.180
Pb 0.549 0.400 0.972
Pb 0.696 0.748 0.474
Pb 0.465 0.614 0.089
Pb 0.329 0.956 0.317
Pb 0.348 0.550 0.857
Pb 0.859 0.378 0.373
Pb 0.446 0.325 0.665
Pb 0.540 0.394 0.473
Pb 0.443 0.599 0.582
Pb 0.323 0.955 0.814
Br 0.724 0.871 0.649
Br 0.139 0.705 0.320
Br 0.933 0.212 0.283
Br 0.381 0.124 0.028
Br 0.381 0.819 0.191
Br 0.183 0.537 0.973
Br 0.853 0.232 0.496
Br 0.113 0.932 0.686
Br 0.514 0.856 0.936
Br 0.603 0.639 0.286
Br 0.774 0.424 0.199
Br 0.293 0.278 0.840
Br 0.587 0.175 0.296
Br 0.552 0.166 0.787
Br 0.239 0.394 0.146
Br 0.861 0.606 0.505
Br 0.744 0.871 0.138
Br 0.114 0.702 0.824
Br 0.920 0.221 0.769
Br 0.930 0.929 0.936
Br 0.968 0.944 0.430
Br 0.166 0.527 0.475
Br 0.851 0.227 0.007
Br 0.116 0.922 0.184
Br 0.516 0.871 0.438
Br 0.590 0.620 0.788
Br 0.731 0.425 0.669
Br 0.309 0.266 0.328
Br 0.356 0.796 0.694
Br 0.370 0.103 0.521
Br 0.216 0.385 0.657
Br 0.852 0.617 0.013
O 0.514 0.577 0.965
O 0.428 0.404 0.561
O 0.526 0.578 0.476
O 0.508 0.451 0.086
K has 5 to 8 Br/O at 2.81–3.72 Å (uncounted ones from 3.70); Ca has 6 Br/O at 2.26–2.97 Å; Pb has 3 to 6 Br/O at 2.17–3.31 Å (uncounted ones from 3.32).
Volume 31.92 Å³/atom. Energy +0.7 meV/atom.
By those neighbours, the K polyhedra share corners, edges and faces with one another and form a three-dimensional network; no two Ca share an anion; the Pb polyhedra share corners and edges with one another and form isolated groups and a three-dimensional network. All the bonds between cations and anions together form a three-dimensional network.

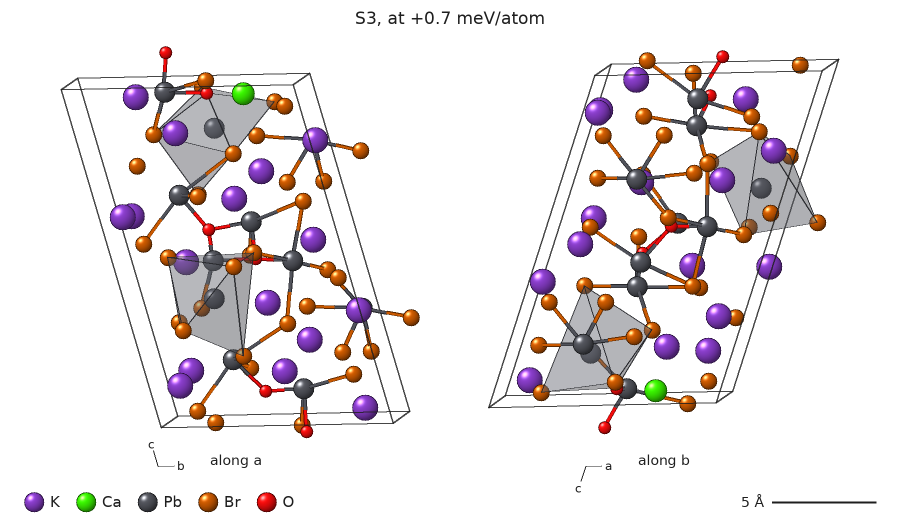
S3, at +0.7 meV/atom, seen along a (left) and along b (right), with its conventional cell outlined. Polyhedra are drawn round Pb where four to nine neighbours enclose it, and the bonds of K and Ca are left out.

S4, with 64 atoms in the cell that was calculated:
P1; a 11.660, b 11.982, c 17.191, α 100.1, β 101.4, γ 114.7
K 0.648 0.106 0.607
K 0.332 0.563 0.842
K 0.878 0.738 0.738
K 0.995 0.099 0.123
K 0.859 0.421 0.362
K 0.710 0.002 0.328
K 0.178 0.817 0.023
K 0.161 0.251 0.960
K 0.037 0.521 0.628
K 0.644 0.105 0.116
K 0.878 0.741 0.238
K 0.010 0.116 0.634
K 0.872 0.430 0.865
K 0.171 0.826 0.517
K 0.109 0.235 0.448
K 0.031 0.511 0.135
Ca 0.704 0.750 0.468
Pb 0.450 0.323 0.165
Pb 0.547 0.399 0.973
Pb 0.448 0.599 0.086
Pb 0.332 0.956 0.317
Pb 0.470 0.340 0.674
Pb 0.549 0.401 0.473
Pb 0.698 0.748 0.971
Pb 0.459 0.611 0.589
Pb 0.325 0.955 0.815
Pb 0.354 0.553 0.357
Pb 0.738 0.022 0.842
Br 0.738 0.874 0.638
Br 0.117 0.699 0.321
Br 0.926 0.223 0.270
Br 0.368 0.101 0.021
Br 0.373 0.807 0.194
Br 0.179 0.533 0.981
Br 0.856 0.229 0.506
Br 0.118 0.932 0.683
Br 0.523 0.879 0.932
Br 0.599 0.616 0.289
Br 0.734 0.418 0.168
Br 0.317 0.269 0.830
Br 0.559 0.170 0.292
Br 0.582 0.157 0.793
Br 0.219 0.384 0.158
Br 0.858 0.623 0.515
Br 0.729 0.873 0.147
Br 0.123 0.701 0.823
Br 0.931 0.208 0.788
Br 0.955 0.955 0.918
Br 0.933 0.930 0.434
Br 0.186 0.537 0.473
Br 0.846 0.214 0.996
Br 0.129 0.944 0.190
Br 0.518 0.857 0.434
Br 0.603 0.623 0.784
Br 0.752 0.418 0.676
Br 0.302 0.283 0.339
Br 0.358 0.799 0.690
Br 0.375 0.116 0.520
Br 0.231 0.394 0.652
Br 0.873 0.626 0.019
O 0.529 0.581 0.977
O 0.475 0.433 0.576
O 0.518 0.581 0.467
O 0.434 0.404 0.061
K has 6 to 8 Br/O at 2.83–3.77 Å (uncounted ones from 3.73); Ca has 6 Br/O at 2.26–2.96 Å; Pb has 3 to 6 Br/O at 2.17–3.33 Å (uncounted ones from 3.30).
Volume 31.96 Å³/atom. Energy +1.1 meV/atom.
By those neighbours, the K polyhedra share corners, edges and faces with one another and form a three-dimensional network; no two Ca share an anion; the Pb polyhedra share corners and edges with one another and form isolated groups and chains. All the bonds between cations and anions together form a three-dimensional network.

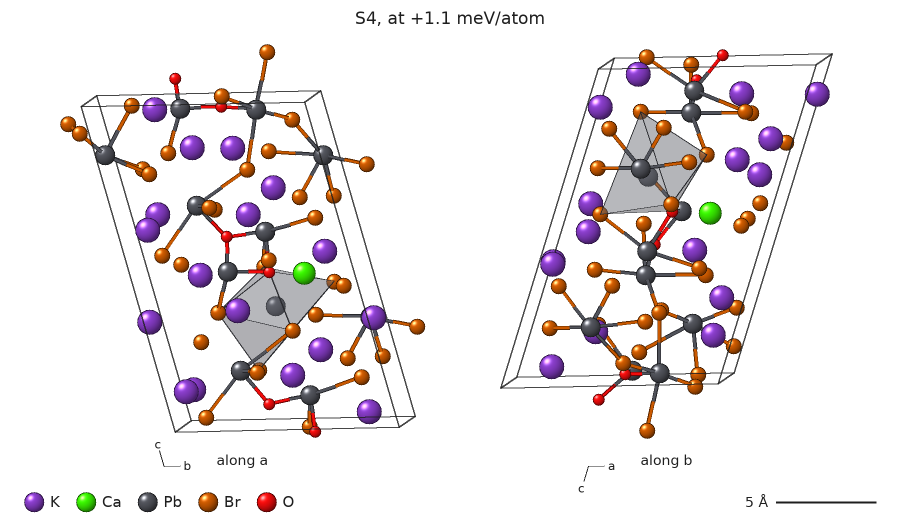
S4, at +1.1 meV/atom, seen along a (left) and along b (right), with its conventional cell outlined. Polyhedra are drawn round Pb where four to nine neighbours enclose it, and the bonds of K and Ca are left out.

S5, with 64 atoms in the cell that was calculated:
P1; a 11.727, b 12.035, c 17.145, α 99.9, β 100.4, γ 116.3
K 0.735 0.775 0.473
K 0.651 0.099 0.619
K 0.867 0.718 0.725
K 0.006 0.114 0.135
K 0.858 0.427 0.363
K 0.683 0.968 0.321
K 0.163 0.821 0.019
K 0.113 0.236 0.952
K 0.041 0.506 0.640
K 0.637 0.100 0.109
K 0.875 0.737 0.231
K 0.016 0.110 0.640
K 0.860 0.412 0.875
K 0.714 0.998 0.831
K 0.185 0.826 0.521
K 0.034 0.516 0.136
Ca 0.702 0.750 0.971
Pb 0.456 0.329 0.170
Pb 0.539 0.397 0.969
Pb 0.448 0.603 0.089
Pb 0.323 0.954 0.319
Pb 0.354 0.552 0.856
Pb 0.484 0.340 0.672
Pb 0.556 0.415 0.470
Pb 0.467 0.615 0.588
Pb 0.325 0.944 0.817
Pb 0.362 0.568 0.359
Pb 0.091 0.241 0.441
Br 0.734 0.873 0.652
Br 0.102 0.693 0.322
Br 0.921 0.211 0.286
Br 0.370 0.111 0.019
Br 0.357 0.797 0.194
Br 0.186 0.536 0.976
Br 0.860 0.208 0.503
Br 0.130 0.936 0.689
Br 0.513 0.852 0.935
Br 0.595 0.625 0.282
Br 0.735 0.413 0.173
Br 0.297 0.279 0.832
Br 0.559 0.161 0.292
Br 0.558 0.159 0.792
Br 0.227 0.395 0.155
Br 0.872 0.614 0.525
Br 0.733 0.873 0.138
Br 0.106 0.692 0.825
Br 0.936 0.228 0.778
Br 0.937 0.933 0.940
Br 0.976 0.958 0.417
Br 0.173 0.527 0.471
Br 0.854 0.226 0.010
Br 0.130 0.945 0.187
Br 0.492 0.857 0.440
Br 0.602 0.626 0.793
Br 0.758 0.407 0.684
Br 0.285 0.276 0.340
Br 0.356 0.788 0.693
Br 0.392 0.127 0.522
Br 0.236 0.382 0.639
Br 0.852 0.623 0.021
O 0.510 0.576 0.965
O 0.523 0.463 0.589
O 0.506 0.576 0.464
O 0.458 0.422 0.071
K has 5 to 8 Br/O at 2.65–3.82 Å (uncounted ones from 3.61); Ca has 6 Br/O at 2.27–2.99 Å; Pb has 3 to 6 Br/O at 2.17–3.33 Å (uncounted ones from 3.29).
Volume 31.96 Å³/atom. Energy +2.0 meV/atom.
By those neighbours, the K polyhedra share corners, edges and faces with one another and form a three-dimensional network; no two Ca share an anion; the Pb polyhedra share corners and edges with one another and form isolated groups and chains. All the bonds between cations and anions together form a three-dimensional network.

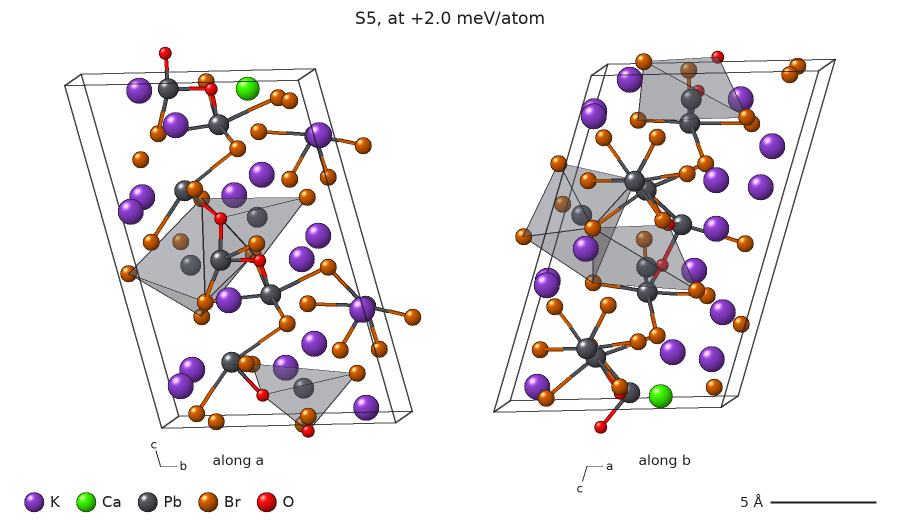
S5, at +2.0 meV/atom, seen along a (left) and along b (right), with its conventional cell outlined. Polyhedra are drawn round Pb where four to nine neighbours enclose it, and the bonds of K and Ca are left out.

S6, with 64 atoms in the cell that was calculated:
P1; a 11.690, b 11.955, c 17.161, α 99.9, β 101.4, γ 115.1
K 0.638 0.106 0.108
K 0.296 0.546 0.338
K 0.859 0.728 0.729
K 0.848 0.412 0.857
K 0.689 0.976 0.321
K 0.144 0.811 0.512
K 0.107 0.229 0.952
K 0.011 0.512 0.123
K 0.602 0.079 0.612
K 0.867 0.743 0.240
K 0.995 0.112 0.134
K 0.850 0.429 0.354
K 0.692 0.991 0.823
K 0.156 0.815 0.008
K 0.118 0.238 0.446
K 0.993 0.487 0.624
Ca 0.688 0.743 0.962
Pb 0.444 0.330 0.167
Pb 0.530 0.392 0.969
Pb 0.668 0.739 0.461
Pb 0.426 0.592 0.579
Pb 0.317 0.952 0.811
Pb 0.965 0.096 0.619
Pb 0.428 0.311 0.659
Pb 0.518 0.387 0.467
Pb 0.438 0.603 0.082
Pb 0.314 0.957 0.308
Pb 0.339 0.547 0.852
Br 0.716 0.870 0.642
Br 0.102 0.687 0.808
Br 0.917 0.211 0.761
Br 0.358 0.107 0.014
Br 0.367 0.822 0.683
Br 0.152 0.526 0.482
Br 0.550 0.172 0.795
Br 0.104 0.923 0.174
Br 0.484 0.855 0.430
Br 0.581 0.619 0.276
Br 0.709 0.404 0.666
Br 0.285 0.275 0.833
Br 0.553 0.162 0.289
Br 0.842 0.221 0.997
Br 0.210 0.393 0.148
Br 0.842 0.614 0.515
Br 0.722 0.864 0.130
Br 0.097 0.685 0.314
Br 0.908 0.213 0.277
Br 0.916 0.922 0.925
Br 0.951 0.941 0.432
Br 0.167 0.527 0.965
Br 0.821 0.184 0.512
Br 0.111 0.947 0.686
Br 0.498 0.850 0.928
Br 0.576 0.612 0.781
Br 0.722 0.417 0.164
Br 0.288 0.258 0.325
Br 0.351 0.801 0.185
Br 0.351 0.097 0.515
Br 0.181 0.355 0.649
Br 0.841 0.614 0.002
O 0.501 0.571 0.470
O 0.410 0.398 0.558
O 0.500 0.574 0.961
O 0.438 0.417 0.065
K has 6 to 8 Br/O at 2.83–3.78 Å (uncounted ones from 3.45); Ca has 6 Br/O at 2.26–3.00 Å; Pb has 3 to 6 Br/O at 2.17–3.37 Å (uncounted ones from 3.32).
Volume 31.86 Å³/atom. Energy +2.1 meV/atom.
By those neighbours, the K polyhedra share corners, edges and faces with one another and form a three-dimensional network; no two Ca share an anion; the Pb polyhedra share corners and edges with one another and form chains. All the bonds between cations and anions together form a three-dimensional network.

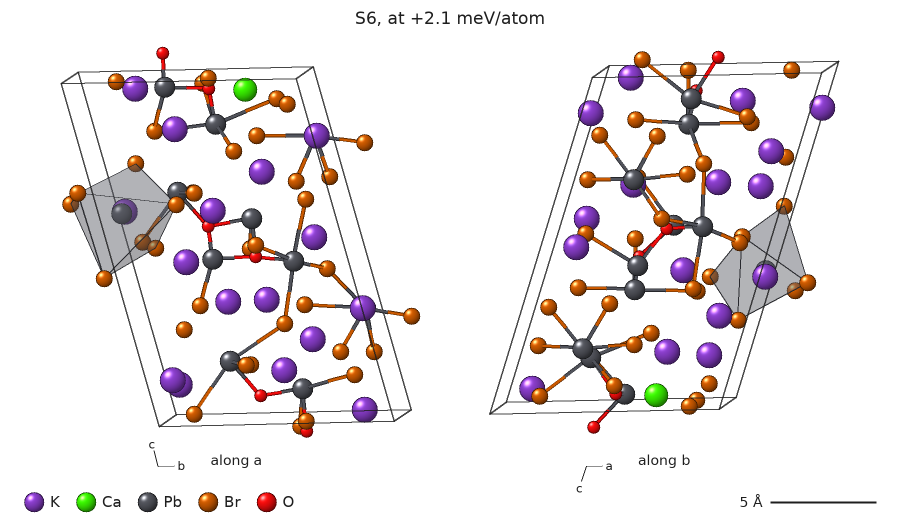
S6, at +2.1 meV/atom, seen along a (left) and along b (right), with its conventional cell outlined. Polyhedra are drawn round Pb where four to nine neighbours enclose it, and the bonds of K and Ca are left out.

S7, with 64 atoms in the cell that was calculated:
P1; a 11.710, b 11.984, c 17.143, α 100.2, β 101.0, γ 115.4
K 0.650 0.108 0.615
K 0.881 0.742 0.741
K 0.009 0.108 0.125
K 0.861 0.405 0.370
K 0.712 0.989 0.331
K 0.169 0.830 0.017
K 0.108 0.241 0.946
K 0.022 0.503 0.637
K 0.651 0.108 0.116
K 0.881 0.739 0.240
K 0.002 0.109 0.628
K 0.856 0.420 0.868
K 0.711 0.996 0.829
K 0.167 0.823 0.517
K 0.117 0.236 0.449
K 0.025 0.506 0.133
Ca 0.447 0.608 0.094
Pb 0.467 0.334 0.169
Pb 0.545 0.409 0.975
Pb 0.704 0.753 0.473
Pb 0.332 0.945 0.317
Pb 0.347 0.556 0.857
Pb 0.454 0.324 0.666
Pb 0.542 0.394 0.470
Pb 0.696 0.756 0.972
Pb 0.448 0.601 0.590
Pb 0.326 0.953 0.815
Pb 0.350 0.554 0.355
Br 0.731 0.871 0.646
Br 0.118 0.689 0.320
Br 0.926 0.209 0.271
Br 0.385 0.119 0.019
Br 0.368 0.790 0.185
Br 0.193 0.544 0.978
Br 0.852 0.219 0.504
Br 0.125 0.943 0.687
Br 0.505 0.862 0.934
Br 0.590 0.631 0.282
Br 0.748 0.420 0.184
Br 0.299 0.287 0.835
Br 0.559 0.158 0.292
Br 0.556 0.164 0.790
Br 0.232 0.401 0.152
Br 0.858 0.617 0.519
Br 0.707 0.852 0.145
Br 0.113 0.692 0.821
Br 0.925 0.227 0.772
Br 0.966 0.942 0.927
Br 0.967 0.937 0.428
Br 0.185 0.534 0.474
Br 0.851 0.220 0.005
Br 0.132 0.941 0.191
Br 0.505 0.856 0.438
Br 0.592 0.617 0.785
Br 0.733 0.419 0.675
Br 0.302 0.285 0.332
Br 0.360 0.799 0.689
Br 0.381 0.110 0.512
Br 0.227 0.395 0.653
Br 0.860 0.626 0.023
O 0.510 0.587 0.968
O 0.453 0.417 0.567
O 0.514 0.579 0.465
O 0.478 0.439 0.079
K has 6 to 8 Br at 3.08–3.79 Å (uncounted ones from 3.52, among them O); Ca has 6 Br/O at 2.18–3.15 Å (uncounted ones from 3.24); Pb has 3 to 6 Br/O at 2.13–3.38 Å (uncounted ones from 3.26).
Volume 31.86 Å³/atom. Energy +2.2 meV/atom.
By those neighbours, the K polyhedra share corners, edges and faces with one another and form a three-dimensional network; no two Ca share an anion; the Pb polyhedra share corners, edges and faces with one another and form sheets. All the bonds between cations and anions together form a three-dimensional network.

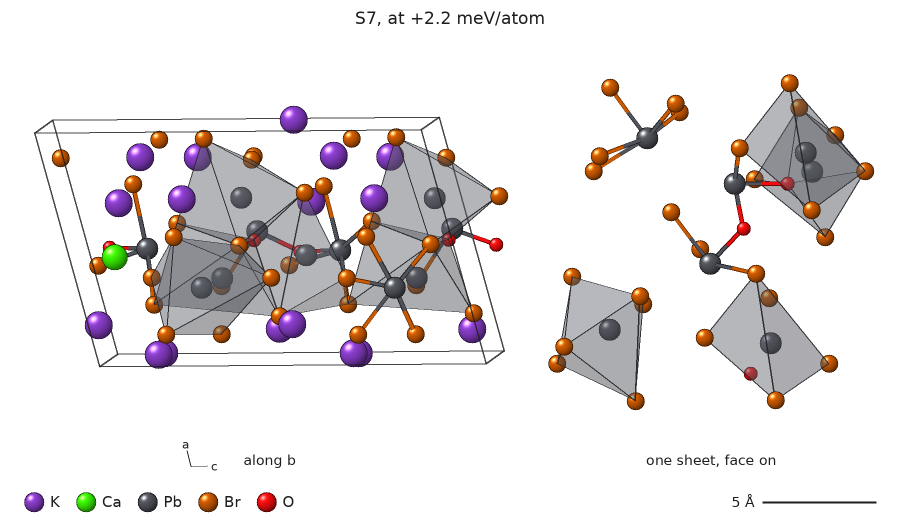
S7, at +2.2 meV/atom, seen along b (left) and as one sheet, face on (right), with its conventional cell outlined. Polyhedra are drawn round Pb where four to nine neighbours enclose it, and the bonds of K and Ca are left out.

S8, with 64 atoms in the cell that was calculated:
P1; a 11.655, b 11.982, c 17.155, α 99.7, β 101.5, γ 115.3
K 0.631 0.100 0.608
K 0.304 0.551 0.338
K 0.862 0.735 0.728
K 0.842 0.413 0.364
K 0.694 0.977 0.325
K 0.147 0.812 0.506
K 0.119 0.240 0.455
K 0.002 0.495 0.623
K 0.604 0.076 0.111
K 0.862 0.730 0.237
K 0.974 0.096 0.620
K 0.851 0.431 0.844
K 0.689 0.987 0.822
K 0.149 0.811 0.007
K 0.099 0.222 0.947
K 0.994 0.493 0.118
Ca 0.689 0.740 0.962
Pb 0.424 0.310 0.656
Pb 0.515 0.388 0.464
Pb 0.672 0.742 0.464
Pb 0.423 0.590 0.580
Pb 0.318 0.953 0.809
Pb 0.000 0.121 0.147
Pb 0.442 0.326 0.168
Pb 0.523 0.387 0.969
Pb 0.439 0.602 0.081
Pb 0.315 0.950 0.310
Pb 0.336 0.544 0.851
Br 0.710 0.866 0.640
Br 0.099 0.685 0.810
Br 0.913 0.214 0.269
Br 0.358 0.097 0.513
Br 0.368 0.817 0.686
Br 0.155 0.530 0.477
Br 0.550 0.162 0.290
Br 0.100 0.921 0.174
Br 0.485 0.861 0.429
Br 0.576 0.613 0.275
Br 0.717 0.402 0.167
Br 0.273 0.253 0.321
Br 0.555 0.176 0.800
Br 0.834 0.211 0.495
Br 0.202 0.385 0.657
Br 0.843 0.617 0.513
Br 0.734 0.872 0.132
Br 0.099 0.678 0.306
Br 0.909 0.214 0.773
Br 0.919 0.915 0.924
Br 0.950 0.935 0.418
Br 0.164 0.524 0.971
Br 0.838 0.180 0.022
Br 0.116 0.941 0.681
Br 0.497 0.844 0.930
Br 0.578 0.608 0.783
Br 0.707 0.412 0.658
Br 0.283 0.273 0.832
Br 0.362 0.812 0.181
Br 0.348 0.104 0.014
Br 0.195 0.379 0.148
Br 0.837 0.607 0.005
O 0.502 0.572 0.470
O 0.431 0.413 0.066
O 0.501 0.572 0.962
O 0.405 0.393 0.554
K has 6 to 8 Br/O at 2.79–3.84 Å (uncounted ones from 3.48); Ca has 6 Br/O at 2.26–2.99 Å; Pb has 3 to 6 Br/O at 2.18–3.34 Å (uncounted ones from 3.32).
Volume 31.77 Å³/atom. Energy +2.5 meV/atom.
By those neighbours, the K polyhedra share corners, edges and faces with one another and form a three-dimensional network; no two Ca share an anion; the Pb polyhedra share corners and edges with one another and form isolated groups and sheets. All the bonds between cations and anions together form a three-dimensional network.

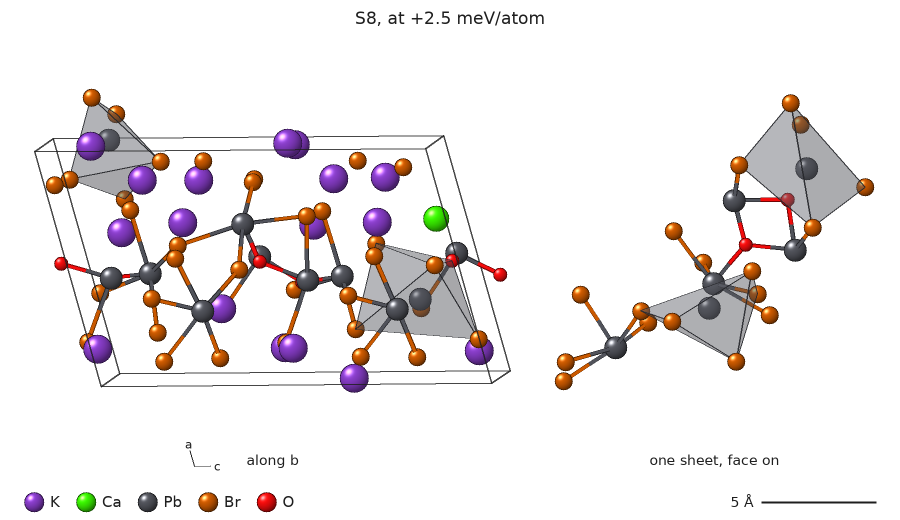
S8, at +2.5 meV/atom, seen along b (left) and as one sheet, face on (right), with its conventional cell outlined. Polyhedra are drawn round Pb where four to nine neighbours enclose it, and the bonds of K and Ca are left out.

S9, with 64 atoms in the cell that was calculated:
P1; a 11.659, b 11.940, c 17.190, α 100.7, β 101.0, γ 114.6
K 0.649 0.106 0.611
K 0.331 0.558 0.842
K 0.876 0.734 0.736
K 0.993 0.101 0.124
K 0.861 0.433 0.359
K 0.713 0.000 0.331
K 0.177 0.816 0.021
K 0.161 0.247 0.959
K 0.035 0.518 0.627
K 0.641 0.103 0.118
K 0.881 0.744 0.237
K 0.018 0.111 0.629
K 0.873 0.418 0.868
K 0.174 0.832 0.512
K 0.106 0.239 0.445
K 0.027 0.507 0.132
Ca 0.451 0.613 0.596
Pb 0.448 0.322 0.164
Pb 0.546 0.396 0.972
Pb 0.696 0.758 0.471
Pb 0.448 0.598 0.086
Pb 0.331 0.962 0.316
Pb 0.482 0.348 0.675
Pb 0.551 0.411 0.477
Pb 0.697 0.747 0.971
Pb 0.329 0.951 0.816
Pb 0.349 0.556 0.357
Pb 0.739 0.014 0.842
Br 0.707 0.861 0.647
Br 0.116 0.693 0.317
Br 0.923 0.226 0.271
Br 0.368 0.098 0.015
Br 0.377 0.814 0.194
Br 0.178 0.531 0.981
Br 0.857 0.220 0.510
Br 0.121 0.925 0.684
Br 0.520 0.876 0.933
Br 0.595 0.614 0.286
Br 0.730 0.417 0.166
Br 0.318 0.266 0.828
Br 0.562 0.175 0.297
Br 0.584 0.150 0.793
Br 0.219 0.385 0.157
Br 0.859 0.625 0.518
Br 0.728 0.873 0.146
Br 0.127 0.700 0.822
Br 0.932 0.196 0.786
Br 0.958 0.950 0.919
Br 0.966 0.939 0.425
Br 0.194 0.545 0.477
Br 0.847 0.211 0.997
Br 0.129 0.946 0.186
Br 0.502 0.864 0.434
Br 0.597 0.636 0.781
Br 0.762 0.419 0.683
Br 0.302 0.289 0.340
Br 0.363 0.789 0.684
Br 0.385 0.125 0.522
Br 0.236 0.398 0.649
Br 0.871 0.623 0.017
O 0.529 0.579 0.976
O 0.495 0.451 0.585
O 0.513 0.590 0.470
O 0.432 0.402 0.060
K has 6 to 8 Br/O at 2.82–3.78 Å (uncounted ones from 3.87); Ca has 6 Br/O at 2.18–3.17 Å (uncounted ones from 3.22); Pb has 3 to 6 Br/O at 2.13–3.40 Å (uncounted ones from 3.26).
Volume 31.87 Å³/atom. Energy +2.6 meV/atom.
By those neighbours, the K polyhedra share corners, edges and faces with one another and form a three-dimensional network; no two Ca share an anion; the Pb polyhedra share corners, edges and faces with one another and form sheets. All the bonds between cations and anions together form a three-dimensional network.

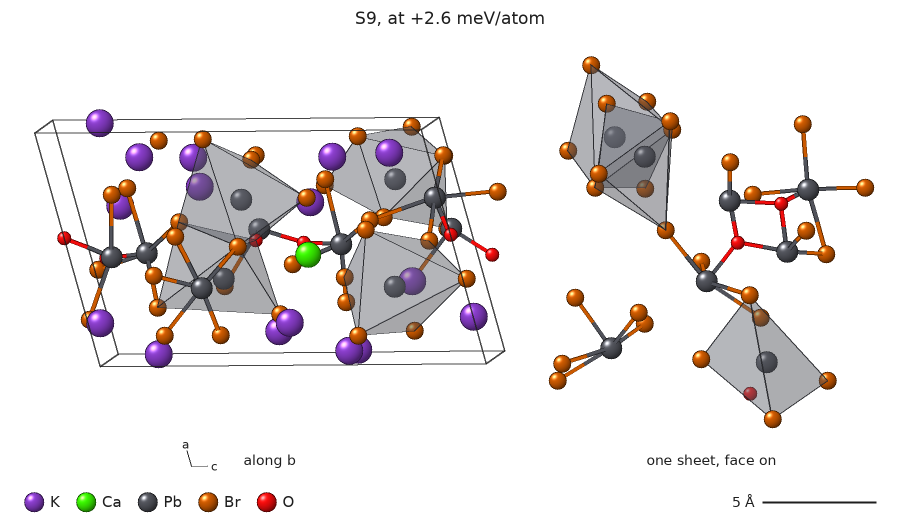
S9, at +2.6 meV/atom, seen along b (left) and as one sheet, face on (right), with its conventional cell outlined. Polyhedra are drawn round Pb where four to nine neighbours enclose it, and the bonds of K and Ca are left out.

S10, with 64 atoms in the cell that was calculated:
P1; a 11.676, b 11.956, c 17.164, α 99.6, β 102.0, γ 114.5
K 0.647 0.103 0.609
K 0.877 0.735 0.742
K 0.987 0.100 0.124
K 0.856 0.424 0.362
K 0.711 0.000 0.330
K 0.170 0.825 0.523
K 0.106 0.233 0.450
K 0.034 0.515 0.631
K 0.443 0.306 0.189
K 0.640 0.113 0.115
K 0.338 0.567 0.843
K 0.875 0.743 0.242
K 0.007 0.113 0.636
K 0.868 0.422 0.867
K 0.178 0.813 0.026
K 0.024 0.507 0.140
Ca 0.704 0.749 0.472
Pb 0.468 0.335 0.676
Pb 0.550 0.400 0.477
Pb 0.458 0.609 0.592
Pb 0.325 0.946 0.819
Pb 0.357 0.554 0.359
Pb 0.550 0.396 0.982
Pb 0.704 0.748 0.977
Pb 0.450 0.592 0.091
Pb 0.327 0.949 0.319
Pb 0.741 0.022 0.846
Pb 0.201 0.259 0.977
Br 0.736 0.872 0.641
Br 0.120 0.693 0.828
Br 0.923 0.225 0.271
Br 0.373 0.113 0.522
Br 0.348 0.784 0.692
Br 0.187 0.534 0.475
Br 0.854 0.227 0.508
Br 0.127 0.945 0.191
Br 0.517 0.857 0.436
Br 0.600 0.616 0.296
Br 0.733 0.427 0.165
Br 0.302 0.283 0.342
Br 0.573 0.150 0.791
Br 0.558 0.163 0.294
Br 0.230 0.389 0.654
Br 0.858 0.621 0.519
Br 0.726 0.876 0.150
Br 0.114 0.700 0.327
Br 0.931 0.204 0.791
Br 0.954 0.954 0.920
Br 0.933 0.929 0.439
Br 0.182 0.514 0.978
Br 0.839 0.214 0.997
Br 0.118 0.932 0.689
Br 0.523 0.876 0.937
Br 0.605 0.616 0.790
Br 0.748 0.413 0.677
Br 0.305 0.270 0.836
Br 0.360 0.793 0.195
Br 0.348 0.092 0.010
Br 0.211 0.382 0.158
Br 0.877 0.624 0.018
O 0.517 0.580 0.471
O 0.409 0.389 0.051
O 0.542 0.582 0.987
O 0.474 0.430 0.579
K has 6 or 7 Br/O at 2.74–3.76 Å (uncounted ones from 3.72); Ca has 6 Br/O at 2.27–2.97 Å; Pb has 3 to 6 Br/O at 2.16–3.37 Å (uncounted ones from 3.30).
Volume 31.95 Å³/atom. Energy +2.7 meV/atom.
By those neighbours, the K polyhedra share corners, edges and faces with one another and form a three-dimensional network; no two Ca share an anion; the Pb polyhedra share corners and edges with one another and form sheets. All the bonds between cations and anions together form a three-dimensional network.

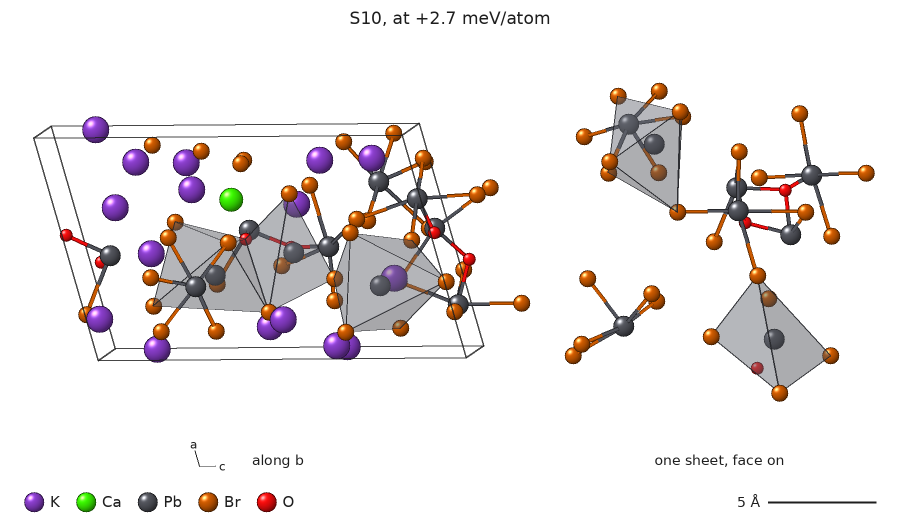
S10, at +2.7 meV/atom, seen along b (left) and as one sheet, face on (right), with its conventional cell outlined. Polyhedra are drawn round Pb where four to nine neighbours enclose it, and the bonds of K and Ca are left out.

S11, with 64 atoms in the cell that was calculated:
P1; a 11.705, b 11.911, c 17.227, α 99.7, β 102.6, γ 114.4
K 0.649 0.102 0.613
K 0.883 0.736 0.752
K 0.980 0.100 0.121
K 0.854 0.426 0.358
K 0.703 0.999 0.330
K 0.176 0.829 0.524
K 0.096 0.233 0.447
K 0.036 0.517 0.630
K 0.437 0.308 0.188
K 0.640 0.118 0.113
K 0.336 0.560 0.844
K 0.870 0.747 0.249
K 0.018 0.116 0.638
K 0.705 0.966 0.828
K 0.160 0.815 0.018
K 0.020 0.513 0.139
Ca 0.699 0.747 0.470
Pb 0.483 0.349 0.682
Pb 0.549 0.400 0.476
Pb 0.463 0.613 0.591
Pb 0.328 0.948 0.822
Pb 0.349 0.552 0.358
Pb 0.543 0.391 0.982
Pb 0.702 0.748 0.981
Pb 0.442 0.591 0.087
Pb 0.318 0.948 0.315
Pb 0.854 0.369 0.872
Pb 0.191 0.252 0.974
Br 0.742 0.867 0.640
Br 0.136 0.698 0.824
Br 0.917 0.224 0.270
Br 0.379 0.124 0.530
Br 0.376 0.811 0.693
Br 0.183 0.536 0.474
Br 0.851 0.226 0.511
Br 0.110 0.934 0.187
Br 0.512 0.856 0.437
Br 0.590 0.619 0.293
Br 0.728 0.435 0.165
Br 0.293 0.279 0.341
Br 0.580 0.171 0.796
Br 0.553 0.163 0.291
Br 0.238 0.393 0.649
Br 0.852 0.615 0.515
Br 0.721 0.875 0.152
Br 0.111 0.703 0.327
Br 0.928 0.202 0.786
Br 0.967 0.946 0.933
Br 0.931 0.930 0.440
Br 0.168 0.509 0.972
Br 0.841 0.229 0.997
Br 0.114 0.920 0.689
Br 0.516 0.869 0.942
Br 0.605 0.636 0.791
Br 0.770 0.420 0.699
Br 0.295 0.264 0.833
Br 0.346 0.789 0.192
Br 0.352 0.094 0.010
Br 0.206 0.383 0.156
Br 0.862 0.602 0.000
O 0.513 0.577 0.468
O 0.400 0.387 0.048
O 0.537 0.579 0.986
O 0.505 0.450 0.589
K has 6 to 8 Br/O at 2.74–3.82 Å (uncounted ones from 3.82); Ca has 6 Br/O at 2.27–2.98 Å; Pb has 3 to 6 Br/O at 2.16–3.35 Å (uncounted ones from 3.32).
Volume 31.90 Å³/atom. Energy +2.7 meV/atom.
By those neighbours, the K polyhedra share corners, edges and faces with one another and form a three-dimensional network; no two Ca share an anion; the Pb polyhedra share corners and edges with one another and form isolated groups and a three-dimensional network. All the bonds between cations and anions together form a three-dimensional network.

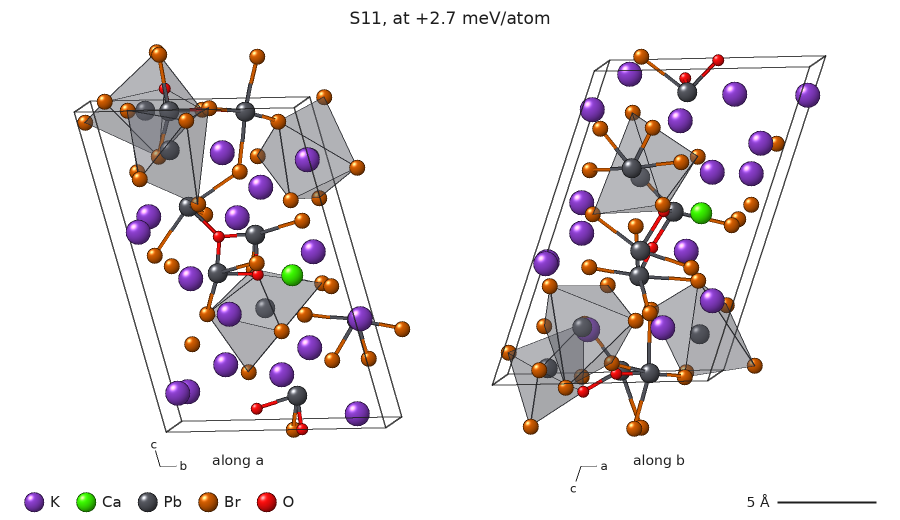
S11, at +2.7 meV/atom, seen along a (left) and along b (right), with its conventional cell outlined. Polyhedra are drawn round Pb where four to nine neighbours enclose it, and the bonds of K and Ca are left out.
